# Ideal strength: Rb3Er2Cl3O12, polymorph S9

The nominal charges in Rb3Er2Cl3O12 are Rb +1, Er +3, Cl +5 and O -2.

## Ideal strength of Rb3Er2Cl3O12, polymorph S9

The ideal strength is the highest stress that a perfect crystal bears before it gives way. A real one fails at its flaws far sooner, but the ideal strength sets the limit, and shows which bonds go first and whether shear or tension is the easier way to fail.

The settings and the unstrained structure are those of the elastic constants: VASP with plane waves up to 600 eV and r²SCAN+rVV10, in a cell of 40 atoms with a 3×3×1 k-mesh. There is no spin–orbit coupling. The 4f electrons of Er are frozen in the core, as in the trivalent ion, so any moment of theirs, its coupling to strain and any change of valence are left out. The spins are in the lowest collinear order that was found for this structure. A load is applied in steps, each to the last one's relaxed cell. One strain is imposed, and the other five and the atoms relax until those stresses match the unstrained cell's, to forces under 10 meV/Å, or 20 after eight points. A relaxation starts from a guess in the open learned potential PET-OMat, where that stays near the start. That guess could break a bond too soon, so where the stress falls by over 3% straight after its highest, the step is done again without it. A load ends once its stress has fallen by about 2% from its highest, or after twelve steps, or at a step that doesn't settle. So only the first peak is found, which may be a slip or a change of structure rather than a fracture. The first pull is across the most widely spaced planes. The shear slides the most widely spaced planes along their shortest repeat, in one sense only. The cell keeps whatever symmetry the load leaves it, so a weaker way of failing that breaks that symmetry, or needs a larger cell, would be missed. The numbers of k-points and of points in the Fourier grids stay as they were, so along a stretch the k-mesh gets finer and the grids coarser.

For each point the listings have VASP's last cycle, its energy in eV and its stress, and then the largest force. The stress is in kbar, in the order xx, yy, zz, xy, yz, zx, and is positive in compression. In the tables it is multiplied by −0.1 and resolved on the load. It is the true stress, and the strain is the engineering one. Normal stresses first have the finite basis's offset taken off, which is 0.144 GPa, with tension positive, times the unstrained volume over the cell's own. The unstrained cell keeps a stress of 0.000 0.002 0.010 -0.001 0.002 -0.001 GPa, with tension positive and in the order xx, yy, zz, yz, xz, xy. Indices are the conventional cell's, and Cartesian directions refer to the Cartesian frame of the conventional cell's vectors. The unstrained cell's last point was:

```
DAV:  14    -0.466933932984E+03    0.80618E-07   -0.27606E-07  2160   0.532E-03
   1 F= -.46693393E+03 E0= -.46693393E+03  d E =-.316900E-11  mag=    12.0000
  in kB      -1.44532    -1.45991    -1.54557     0.01187     0.01100    -0.01564
```

Gaps are followed on the k-mesh alone, whose points are in the calculated cell's reciprocal vectors, so the true one may be smaller.

The levels, in eV, are:

```
on the mesh  k = 0.3333 0.0000 0.0000  spin 2  highest filled 0.8541  lowest empty 1.1658
```

The gap is 1.1658 − 0.8541 = 0.3117 eV.

### The pull across (0 0 1)

In Cartesian axes the pull is along (0.01, 0.00, 1.00). Each step adds a strain of 4% to the last cell.

Step 1:

```
point 1
DAV:  30    -0.466324127991E+03    0.24296E-06   -0.83335E-06  3968   0.167E-02
   1 F= -.46632413E+03 E0= -.46632413E+03  d E =-.362634E-05  mag=    12.0003
  in kB     -14.55357   -13.45843   -59.36222     3.02948     0.21533     7.24975
  largest force 2958.6 meV/Å
point 2
DAV:  48    -0.466863766134E+03   -0.13961E-05   -0.90667E-06  3880   0.170E-02
   1 F= -.46686377E+03 E0= -.46686377E+03  d E =-.529540E-12  mag=    12.0000
  in kB      -1.06234    -1.00290    -5.80999     0.11343    -0.45684     0.43075
  largest force 216.6 meV/Å
point 3
DAV:  18    -0.466865276249E+03    0.10899E-05   -0.82664E-06  3784   0.135E-02
   1 F= -.46686528E+03 E0= -.46686528E+03  d E =-.382752E-08  mag=    12.0000
  in kB      -1.57378    -1.23399    -7.91664     0.08602     0.20946     0.22548
  largest force 340.6 meV/Å
point 4
DAV:  18    -0.466871920307E+03    0.10737E-05   -0.14671E-05  4176   0.164E-02
   1 F= -.46687192E+03 E0= -.46687192E+03  d E =-.335262E-11  mag=    12.0000
  in kB      -1.28203    -1.52375    -8.30596    -0.03455    -0.00689    -0.44634
  largest force 206.4 meV/Å
point 5
DAV:  15    -0.466875512676E+03   -0.12263E-05   -0.56244E-06  3344   0.150E-02
   1 F= -.46687551E+03 E0= -.46687551E+03  d E =-.741419E-13  mag=    12.0000
  in kB      -1.83909    -1.72526    -8.61381     0.08630     0.09798     0.03143
  largest force 138.0 meV/Å
point 6
DAV:  15    -0.466878063639E+03   -0.18547E-05   -0.58668E-06  3648   0.164E-02
   1 F= -.46687806E+03 E0= -.46687806E+03  d E =-.139142E-11  mag=    12.0000
  in kB      -1.81785    -1.46203    -7.54759     0.12979     0.06501     0.48998
  largest force 272.6 meV/Å
point 7
DAV:  16    -0.466875710295E+03    0.15525E-06   -0.12110E-05  4552   0.188E-02
   1 F= -.46687571E+03 E0= -.46687571E+03  d E =-.495617E-11  mag=    12.0000
  in kB      -0.71036    -1.16372    -4.06064     0.04284     0.11725    -0.65936
  largest force 562.2 meV/Å
point 8
DAV:  15    -0.466879905638E+03   -0.12643E-05   -0.73671E-06  3872   0.176E-02
   1 F= -.46687991E+03 E0= -.46687991E+03  d E =-.780420E-11  mag=    12.0000
  in kB      -1.38694    -1.38392    -6.08686     0.03019     0.09237    -0.08068
  largest force 59.4 meV/Å
point 9
DAV:  14    -0.466881004442E+03   -0.18575E-05   -0.89388E-06  3808   0.172E-02
   1 F= -.46688100E+03 E0= -.46688100E+03  d E =-.399489E-11  mag=    12.0000
  in kB      -1.40985    -1.43783    -6.62366    -0.01236     0.10408    -0.12705
  largest force 81.9 meV/Å
point 10
DAV:  12    -0.466880510173E+03   -0.10553E-05   -0.10615E-05  4032   0.154E-02
   1 F= -.46688051E+03 E0= -.46688051E+03  d E =-.181270E-11  mag=    12.0000
  in kB      -1.77408    -1.57870    -8.33298     0.12804    -0.19760     0.38421
  largest force 425.4 meV/Å
point 11
DAV:  15    -0.466881830223E+03    0.11674E-06   -0.23433E-06  3032   0.128E-02
   1 F= -.46688183E+03 E0= -.46688183E+03  d E =-.715368E-11  mag=    12.0000
  in kB      -1.49657    -1.49933    -6.68102     0.01575     0.01456    -0.02312
  largest force 25.6 meV/Å
point 12
DAV:  12    -0.466882209068E+03    0.73928E-06   -0.46639E-06  3336   0.126E-02
   1 F= -.46688221E+03 E0= -.46688221E+03  d E =-.548678E-11  mag=    12.0000
  in kB      -1.56482    -1.53815    -6.81723     0.06588    -0.06465     0.10548
  largest force 141.7 meV/Å
point 13
DAV:  11    -0.466881976066E+03    0.18891E-05   -0.80469E-06  3656   0.141E-02
   1 F= -.46688198E+03 E0= -.46688198E+03  d E =-.148287E-10  mag=    12.0000
  in kB      -1.44491    -1.35797    -6.98461     0.06790    -0.05938     0.23221
  largest force 229.9 meV/Å
point 14
DAV:  14    -0.466882877465E+03    0.19885E-05   -0.14249E-05  3840   0.170E-02
   1 F= -.46688288E+03 E0= -.46688288E+03  d E =-.740886E-12  mag=    12.0000
  in kB      -1.26311    -1.16259    -6.12867    -0.01474     0.07297     0.01862
  largest force 89.3 meV/Å
point 15
DAV:  10    -0.466883196712E+03    0.60733E-06   -0.19023E-05  4968   0.209E-02
   1 F= -.46688320E+03 E0= -.46688320E+03  d E =-.197646E-11  mag=    12.0000
  in kB      -1.41442    -1.46855    -6.24237     0.05763    -0.03712    -0.13823
  largest force 110.1 meV/Å
point 16
DAV:  11    -0.466882915963E+03   -0.26309E-06   -0.50004E-06  3800   0.149E-02
   1 F= -.46688292E+03 E0= -.46688292E+03  d E =-.267306E-11  mag=    12.0000
  in kB      -1.54654    -1.62631    -6.87614     0.09792    -0.04427    -0.07205
  largest force 109.0 meV/Å
point 17
DAV:   9    -0.466883655791E+03   -0.10510E-05   -0.99202E-06  4528   0.160E-02
   1 F= -.46688366E+03 E0= -.46688366E+03  d E =-.431380E-11  mag=    12.0000
  in kB      -1.45544    -1.47466    -6.28983     0.02406     0.04935    -0.09307
  largest force 49.0 meV/Å
point 18
DAV:  11    -0.466883905716E+03   -0.23109E-06   -0.41755E-06  3336   0.134E-02
   1 F= -.46688391E+03 E0= -.46688391E+03  d E =-.281062E-11  mag=    12.0000
  in kB      -1.42550    -1.42472    -6.61298     0.00028     0.06284    -0.00222
  largest force 143.4 meV/Å
```

The last point's cell, positions and forces are:

```
  volume of cell :      830.50
      direct lattice vectors                 reciprocal lattice vectors
     6.315700252  0.002824531 -0.053521612     0.158475500  0.025589036  0.017862510
    -1.048581778  6.488429632  0.007942038     0.000006103  0.154110647  0.008853203
    -2.098059277 -1.165115094 20.282992527     0.000418174  0.000007179  0.049346058

 POSITION                                       TOTAL-FORCE (eV/Angst)
 -----------------------------------------------------------------------------------
      3.56495      4.79409      1.40500        -0.000869     -0.000103      0.002806
      3.98052      5.44487      2.70337        -0.001687     -0.000922     -0.002578
      2.15772      1.21564      3.32744        -0.000783      0.001079     -0.000206
      2.24015     -0.16476     12.04295         0.008255     -0.007436     -0.024304
     -0.72437      1.47491     11.91470        -0.026746      0.000100      0.039546
     -0.03215      6.22275      1.10798         0.000819     -0.000958      0.002185
      3.93717      5.78065      8.49046        -0.028206      0.012025      0.024844
      1.32913      1.51463      8.29738         0.000138      0.001225     -0.000563
      1.90455      0.19654     13.14590        -0.009888      0.010422      0.026510
      4.32875     -0.42496      9.45897         0.029643     -0.013905     -0.029458
      1.08913      1.16388      9.42971        -0.003561     -0.001268      0.001597
     -1.38058      1.40887     12.92832         0.024129     -0.000011     -0.033286
      4.45407      1.98844      1.66827         0.000411     -0.000122      0.002450
      4.86425      2.64423      2.96487         0.000856     -0.000666     -0.003581
      1.07497      4.78375      3.04277         0.000265     -0.000531      0.000561
      2.12355      3.22209     11.84906        -0.002788      0.004322      0.018692
     -1.26311      4.52914     11.87952         0.007573     -0.015197      0.142414
      1.03530      2.65411      1.39602         0.000774     -0.000492      0.002502
      3.93475      2.84906      9.33758        -0.018580      0.009418      0.025359
      0.64707      4.83319      8.24636         0.000346      0.004943     -0.006905
      1.99561      3.47325     13.02576         0.007057     -0.004559     -0.025281
      4.58918      2.47956      8.39118         0.019516     -0.011224     -0.028274
      0.60928      4.36738      9.36046         0.000578     -0.001371      0.002967
     -1.28532      4.46137     13.08818        -0.002489      0.011392     -0.132853
      4.12828     -0.86160     15.66031         0.001066      0.003341      0.000614
      2.70665      3.51819      5.70312         0.001249     -0.000923     -0.000239
      3.63333      2.79980     18.94830        -0.001771     -0.001217     -0.000768
      0.39364      2.21358     16.05966        -0.000262      0.004476      0.004616
      1.35295     -0.77974     19.33979        -0.000480      0.000695     -0.000583
     -0.29201      0.54527      5.33723         0.001732     -0.002992     -0.001882
      2.91508      0.22716      5.69092        -0.001729     -0.000843      0.001788
     -1.85416     -0.38627     19.02929        -0.003136      0.000265      0.000715
     -0.05501      5.46706     16.07401        -0.000741      0.000870     -0.002175
      0.52029      2.38736     19.33288        -0.000403     -0.000940      0.000501
     -0.49618      3.86699      5.36360        -0.000471      0.002197      0.000858
      3.54136      2.38107     15.68933         0.001458      0.001347     -0.001682
      0.15349      0.98625      2.58933         0.001590     -0.000836     -0.003197
      3.01289     -0.04056      1.84077        -0.000870     -0.000775     -0.000947
     -0.47278      4.16289      1.55272         0.000616     -0.000722      0.002703
      2.58887      3.27857      2.87782        -0.002611     -0.000101     -0.005462
 -----------------------------------------------------------------------------------
    total drift:                               -0.005130      0.004517     -0.002448
```

The levels, in eV, are:

```
on the mesh  k = 0.3333 0.0000 0.0000  spin 2  highest filled 0.6818  lowest empty 0.9645
```

The gap is 0.9645 − 0.6818 = 0.2827 eV.

The table follows the longest of each kind of bond that the unstrained crystal has, which are the contacts within 1.2 times an atom's nearest distance and under 1 Å longer than the sum of the covalent radii, or else under 1.1 times that sum, counting only a cation's distances to anions. Together, the steps are:

| strain (%) | stress (GPa) | energy (meV/atom) | volume (Å³/atom) | space group | gap on the mesh (eV) | cell's moment (μB) | largest atom's moment (μB) | longest Er–O (Å) | longest Rb–O (Å) |
| --- | --- | --- | --- | --- | --- | --- | --- | --- | --- |
| 0.00 | 0.010 | 0.00 | 20.054 | P1 | 0.312 | 12.00 | 0.59 | 2.595 | 3.587 |
| 4.00 | 0.522 | 1.25 | 20.763 | P1 | 0.283 | 12.00 | 0.59 | 2.588 | 3.731 |

At step 1 the atoms were still moving when the relaxation stopped, with a force of 143 meV/Å, so that row is no relaxed state. 

The crystal gave way or kept moving within the first step, so these steps don't measure its strength along this load.

### The shear on (0 0 −1) along [1 0 0]

In Cartesian axes the plane's normal is (-0.01, 0.00, -1.00), and the side that it faces slides along (1.00, 0.00, -0.01). Each step adds a strain of 5.3% to the last cell.

Step 1:

```
point 1
DAV:  48    -0.466666976091E+03   -0.10183E-06   -0.11050E-05  4072   0.179E-02
   1 F= -.46666698E+03 E0= -.46666698E+03  d E =-.953979E-12  mag=    12.0000
  in kB      -9.63814    -2.36748   -11.91736     2.16897    -3.33947    19.85102
  largest force 2187.7 meV/Å
point 2
DAV:  27    -0.466897315351E+03    0.59750E-06   -0.53557E-06  3048   0.150E-02
   1 F= -.46689732E+03 E0= -.46689732E+03  d E =-.501920E-13  mag=    12.0000
  in kB      -0.69012    -1.04968    -1.34649     0.23696    -0.24484     2.22777
  largest force 135.1 meV/Å
point 3
DAV:  18    -0.466900743139E+03    0.14666E-06   -0.84220E-06  3896   0.138E-02
   1 F= -.46690074E+03 E0= -.46690074E+03  d E =-.273156E-11  mag=    12.0000
  in kB      -0.94587    -1.63902    -1.09608    -0.02067    -0.00187     2.18722
  largest force 135.3 meV/Å
point 4
DAV:  20    -0.466905814467E+03    0.79744E-07   -0.50162E-06  3192   0.137E-02
   1 F= -.46690581E+03 E0= -.46690581E+03  d E =-.169752E-13  mag=    12.0000
  in kB      -1.70478    -1.66971    -1.69448     0.07484     0.06294     2.49687
  largest force 63.9 meV/Å
point 5
DAV:  14    -0.466906942812E+03   -0.15859E-05   -0.64947E-06  3456   0.163E-02
   1 F= -.46690694E+03 E0= -.46690694E+03  d E =-.108134E-12  mag=    12.0000
  in kB      -1.47060    -1.40978    -1.87666     0.02475    -0.12769     2.23994
  largest force 83.3 meV/Å
point 6
DAV:  15    -0.466908051294E+03    0.97903E-06   -0.71560E-06  3552   0.166E-02
   1 F= -.46690805E+03 E0= -.46690805E+03  d E =-.185063E-11  mag=    12.0000
  in kB      -1.41116    -1.39649    -1.74857    -0.01544    -0.03534     1.88258
  largest force 41.3 meV/Å
point 7
DAV:  20    -0.466905116133E+03   -0.17698E-05   -0.53659E-06  3584   0.172E-02
   1 F= -.46690512E+03 E0= -.46690512E+03  d E =-.187814E-11  mag=    12.0000
  in kB      -1.36313    -1.43895    -2.21591    -0.01359     0.11558     1.20355
  largest force 99.5 meV/Å
point 8
DAV:  19    -0.466909023238E+03    0.22637E-06   -0.95152E-06  3960   0.198E-02
   1 F= -.46690902E+03 E0= -.46690902E+03  d E =-.908357E-12  mag=    12.0000
  in kB      -1.28844    -1.43430    -1.34671    -0.02597     0.07502     1.70340
  largest force 39.3 meV/Å
point 9
DAV:  19    -0.466909215960E+03    0.17880E-05   -0.33163E-06  3048   0.140E-02
   1 F= -.46690922E+03 E0= -.46690922E+03  d E =-.106248E-10  mag=    12.0000
  in kB      -1.58334    -1.58164    -2.02856     0.05049     0.01469     1.88358
  largest force 83.3 meV/Å
point 10
DAV:  18    -0.466909445033E+03   -0.14790E-06   -0.22194E-06  2688   0.152E-02
   1 F= -.46690945E+03 E0= -.46690945E+03  d E =-.624149E-11  mag=    12.0000
  in kB      -1.38981    -1.45953    -1.51160    -0.00381     0.05255     1.79676
  largest force 20.8 meV/Å
point 11
DAV:   5    -0.466909676765E+03   -0.10090E-05   -0.26545E-06  2768   0.123E-02
   1 F= -.46690968E+03 E0= -.46690968E+03  d E =-.127438E-11  mag=    12.0000
  in kB      -1.56512    -1.52742    -1.86790     0.03102     0.00495     1.94701
  largest force 44.3 meV/Å
point 12
DAV:  10    -0.466909948657E+03   -0.61835E-06   -0.84081E-06  3960   0.202E-02
   1 F= -.46690995E+03 E0= -.46690995E+03  d E =-.140821E-11  mag=    12.0000
  in kB      -1.43673    -1.46367    -1.60718    -0.00404     0.06557     1.81597
  largest force 31.0 meV/Å
point 13
DAV:  15    -0.466909612927E+03   -0.54718E-06   -0.39940E-06  3200   0.158E-02
   1 F= -.46690961E+03 E0= -.46690961E+03  d E =-.119634E-12  mag=    12.0000
  in kB      -1.22657    -1.39229    -1.47083    -0.02950     0.11653     1.62748
  largest force 79.5 meV/Å
point 14
DAV:  15    -0.466910223359E+03   -0.30627E-06   -0.32091E-06  3024   0.159E-02
   1 F= -.46691022E+03 E0= -.46691022E+03  d E =-.124955E-12  mag=    12.0000
  in kB      -1.41519    -1.46273    -1.55259     0.00507     0.02764     1.77618
  largest force 9.4 meV/Å
```

The last point's cell, positions and forces are:

```
  volume of cell :      805.40
      direct lattice vectors                 reciprocal lattice vectors
     6.329239993  0.005396843 -0.038581408     0.158137735  0.025620337  0.026695398
    -1.048401151  6.505354138 -0.032873845    -0.000069812  0.153759096  0.010055573
    -3.098398723 -1.282219596 19.584823310     0.000311409  0.000308561  0.051129413

 POSITION                                       TOTAL-FORCE (eV/Angst)
 -----------------------------------------------------------------------------------
      3.48340      4.71804      1.33561        -0.000299     -0.001262      0.001064
      3.89669      5.38015      2.62873        -0.000258     -0.001330      0.001090
      2.05830      1.14695      3.27937         0.000467      0.000902      0.001504
      1.62119     -0.19464     11.56031         0.000545      0.001122     -0.000424
     -1.21850      1.48640     11.41867         0.003287      0.002053     -0.004492
     -0.11564      6.14992      1.03437         0.000216      0.001098      0.002031
      3.62523      5.80069      8.33658        -0.000607      0.000881     -0.000860
      0.96128      1.65659      8.01089         0.000174      0.001553     -0.002745
      1.28712      0.23932     12.63762        -0.000346      0.000569     -0.000776
      3.85250     -0.43261      9.21550         0.000643     -0.000431      0.000424
      0.73578      1.23426      9.12206        -0.000236     -0.000851      0.001728
     -2.06035      1.34477     12.27401        -0.004012      0.000844      0.004034
      4.36766      1.90821      1.62229        -0.000596     -0.001283      0.000175
      4.77636      2.58029      2.91016         0.000273     -0.001306      0.001578
      0.98737      4.71489      2.96808         0.001115      0.000389      0.001137
      1.54455      3.17310     11.39767         0.001101     -0.001155     -0.005967
     -1.96640      4.65974     11.34302         0.004505     -0.003357      0.003347
      0.93830      2.57469      1.33489         0.000050      0.000284      0.001476
      3.52821      2.84404      9.09547        -0.006729      0.003404      0.005610
      0.24045      4.93969      8.00762        -0.001198      0.000892     -0.002503
      1.09829      3.47948     12.48032        -0.001582      0.002105      0.005305
      4.28982      2.43819      8.24931         0.004434     -0.001766     -0.004172
      0.16467      4.45886      9.11285         0.001292     -0.000094      0.002050
     -1.93428      4.44782     12.53249        -0.003844      0.004837     -0.004714
      3.29829     -0.95377     14.99712        -0.000062      0.000696      0.000115
      2.59466      3.48293      5.62125        -0.000289     -0.000287      0.000091
      2.58057      2.61080     18.20733        -0.000068     -0.000275      0.000788
     -0.47739      2.16674     15.31382        -0.001189      0.000005      0.000373
      0.29101     -0.96786     18.63220        -0.000118     -0.000207      0.001020
     -0.42291      0.45974      5.25989        -0.000675     -0.000996      0.001017
      2.78957      0.17831      5.65436        -0.002331     -0.002754     -0.000962
     -2.91859     -0.57501     18.31926         0.000745     -0.000639     -0.000756
     -0.90437      5.42835     15.34839         0.004312      0.000572      0.000254
     -0.54009      2.20832     18.57661         0.000081     -0.001151     -0.002502
     -0.61367      3.79631      5.26182        -0.001901     -0.002008     -0.001722
      2.68504      2.29710     14.97295         0.004483      0.001047     -0.000807
      0.05629      0.91358      2.53071        -0.000528     -0.001048     -0.001685
      1.87826      6.37703      1.78382        -0.000559      0.000090     -0.000601
     -0.56400      4.09264      1.48303        -0.000556     -0.000631     -0.000987
      2.49787      3.20558      2.80904         0.000262     -0.000510      0.000461
 -----------------------------------------------------------------------------------
    total drift:                                0.007654     -0.006632     -0.009329
```

The levels, in eV, are:

```
on the mesh  k = 0.3333 0.0000 0.0000  spin 2  highest filled 0.8335  lowest empty 1.1301
```

The gap is 1.1301 − 0.8335 = 0.2966 eV.

Step 2:

```
point 1
DAV:  34    -0.466589176666E+03    0.11982E-05   -0.79057E-06  3768   0.177E-02
   1 F= -.46658918E+03 E0= -.46658918E+03  d E =-.160891E-11  mag=    12.0001
  in kB     -10.11804    -2.69664   -13.89631     1.97174    -2.49459    22.02799
  largest force 2167.5 meV/Å
point 2
DAV:  29    -0.466831129612E+03    0.16729E-05   -0.15934E-05  3744   0.197E-02
   1 F= -.46683113E+03 E0= -.46683113E+03  d E =-.101497E-12  mag=    12.0000
  in kB      -0.66636    -1.09585    -1.61426     0.07907    -0.35128     3.99282
  largest force 178.1 meV/Å
point 3
DAV:   5    -0.466837015323E+03   -0.13083E-05   -0.28922E-06  2824   0.128E-02
   1 F= -.46683702E+03 E0= -.46683702E+03  d E =-.239680E-13  mag=    12.0000
  in kB      -1.19029    -1.41563    -0.74101    -0.04877     0.19625     3.41925
  largest force 146.8 meV/Å
point 4
DAV:  18    -0.466840198725E+03   -0.93729E-07   -0.25585E-06  2952   0.155E-02
   1 F= -.46684020E+03 E0= -.46684020E+03  d E =-.116035E-10  mag=    12.0000
  in kB      -1.79965    -1.57648    -1.65219     0.02552     0.01516     3.56013
  largest force 113.7 meV/Å
point 5
DAV:  18    -0.466841385388E+03   -0.17263E-05   -0.44016E-06  3416   0.179E-02
   1 F= -.46684139E+03 E0= -.46684139E+03  d E =-.179258E-13  mag=    12.0000
  in kB      -1.45699    -1.46988    -1.97123    -0.12451     0.08020     3.17439
  largest force 153.8 meV/Å
point 6
DAV:   5    -0.466824919526E+03   -0.16023E-06   -0.15970E-06  2872   0.128E-02
   1 F= -.46682492E+03 E0= -.46682492E+03  d E =-.168531E-13  mag=    12.0000
  in kB      -0.70286    -1.46341    -5.80245    -0.27958     0.09377     2.36365
  largest force 1068.6 meV/Å
point 7
DAV:  17    -0.466842536714E+03   -0.59832E-06   -0.11472E-05  3904   0.161E-02
   1 F= -.46684254E+03 E0= -.46684254E+03  d E =-.854731E-13  mag=    12.0000
  in kB      -1.07988    -1.26182    -1.99056    -0.11647     0.21758     2.73622
  largest force 171.0 meV/Å
point 8
DAV:  15    -0.466844689182E+03    0.68083E-06   -0.75243E-06  3824   0.177E-02
   1 F= -.46684469E+03 E0= -.46684469E+03  d E =-.158350E-13  mag=    12.0000
  in kB      -1.29589    -1.52274    -2.96796     0.17543     0.10352     3.07279
  largest force 257.5 meV/Å
point 9
DAV:  15    -0.466844133439E+03   -0.33120E-07   -0.19980E-05  4776   0.227E-02
   1 F= -.46684413E+03 E0= -.46684413E+03  d E =-.704207E-13  mag=    12.0000
  in kB      -1.62862    -1.80403    -4.79344     0.35443     0.07584     3.75409
  largest force 560.1 meV/Å
point 10
DAV:  12    -0.466844479455E+03   -0.48373E-06   -0.19658E-05  4392   0.199E-02
   1 F= -.46684448E+03 E0= -.46684448E+03  d E =-.268297E-14  mag=    12.0000
  in kB      -0.75923    -1.61331    -0.89709    -0.09542     0.04933     2.76017
  largest force 302.3 meV/Å
point 11
DAV:  13    -0.466848723209E+03    0.14948E-05   -0.73646E-06  3840   0.166E-02
   1 F= -.46684872E+03 E0= -.46684872E+03  d E =-.817258E-14  mag=    12.0000
  in kB      -1.38619    -1.46472    -1.44650    -0.01651     0.10289     2.87872
  largest force 121.1 meV/Å
point 12
DAV:  13    -0.466848837240E+03   -0.15097E-05   -0.73461E-06  3768   0.164E-02
   1 F= -.46684884E+03 E0= -.46684884E+03  d E =-.390282E-12  mag=    12.0000
  in kB      -1.43463    -1.39038    -1.49289     0.03928     0.13220     2.69168
  largest force 251.0 meV/Å
point 13
DAV:  19    -0.466849388851E+03    0.17711E-05   -0.12578E-06  2616   0.118E-02
   1 F= -.46684939E+03 E0= -.46684939E+03  d E =-.137611E-11  mag=    12.0000
  in kB      -1.53101    -1.68256    -2.54808     0.15577     0.10479     2.82295
  largest force 294.9 meV/Å
point 14
DAV:  14    -0.466849773701E+03    0.90355E-06   -0.16878E-05  4440   0.186E-02
   1 F= -.46684977E+03 E0= -.46684977E+03  d E =-.266350E-11  mag=    12.0000
  in kB      -1.40593    -1.58146    -2.94029     0.13553    -0.12383     3.17366
  largest force 195.4 meV/Å
point 15
DAV:  12    -0.466851343766E+03   -0.18707E-05   -0.11770E-05  3736   0.148E-02
   1 F= -.46685134E+03 E0= -.46685134E+03  d E =-.735648E-13  mag=    12.0000
  in kB      -1.30900    -1.49949    -1.15113    -0.03711     0.06874     2.58115
  largest force 102.0 meV/Å
point 16
DAV:  25    -0.466813247610E+03    0.18880E-05   -0.62782E-06  3248   0.165E-02
   1 F= -.46681325E+03 E0= -.46681325E+03  d E =-.691995E-14  mag=    12.0000
  in kB      -1.62413    -1.35135     1.18155    -0.02246    -0.70308     2.05006
  largest force 984.6 meV/Å
point 17
DAV:  29    -0.466851420589E+03    0.10332E-05   -0.15337E-05  4496   0.177E-02
   1 F= -.46685142E+03 E0= -.46685142E+03  d E =-.136592E-13  mag=    11.9998
  in kB      -1.28052    -1.45474    -1.01897    -0.02098     0.06521     2.60666
  largest force 100.4 meV/Å
point 18
DAV:  16    -0.466851933728E+03    0.16442E-06   -0.53821E-06  3576   0.158E-02
   1 F= -.46685193E+03 E0= -.46685193E+03  d E =-.423787E-12  mag=    12.0000
  in kB      -1.39081    -1.43621    -1.47948     0.00483     0.12760     2.63850
  largest force 38.3 meV/Å
point 19
DAV:  12    -0.466851850647E+03   -0.18013E-05   -0.16440E-05  3648   0.155E-02
   1 F= -.46685185E+03 E0= -.46685185E+03  d E =-.135459E-12  mag=    12.0000
  in kB      -1.39044    -1.42919    -1.67125     0.02290     0.01798     2.73086
  largest force 57.7 meV/Å
```

The last point's cell, positions and forces are:

```
  volume of cell :      812.59
      direct lattice vectors                 reciprocal lattice vectors
     6.327882736  0.001801386 -0.038551015     0.158234972  0.025572400  0.034718006
    -1.049102555  6.507565834 -0.011791133     0.000013845  0.153686651  0.009453855
    -4.139291007 -1.215190296 19.760810022     0.000308706  0.000141592  0.050678585

 POSITION                                       TOTAL-FORCE (eV/Angst)
 -----------------------------------------------------------------------------------
      3.44429      4.61869      1.34431         0.000097      0.001790     -0.005988
      3.85836      5.27597      2.63976        -0.002654     -0.000341     -0.005563
      2.01786      1.04490      3.28551        -0.000645      0.002892      0.002369
      0.76320     -0.04502     11.68643        -0.002078      0.011721      0.016545
     -1.98967      1.66534     11.60379        -0.003524     -0.001776      0.005407
     -0.14995      6.05548      1.05644        -0.002179      0.002328     -0.008532
      3.15388      5.96917      8.49423        -0.010915      0.006611      0.007512
      0.42566      1.87686      8.01212        -0.003162      0.000162      0.006037
      0.45522      0.35359     12.78517         0.000592     -0.004673     -0.007048
      3.41449     -0.36126      9.40627         0.011109     -0.002238     -0.006080
      0.29750      1.38773      9.11130         0.002551      0.002517     -0.003885
     -2.83547      1.43502     12.43618        -0.003971      0.004933      0.004691
      4.32959      1.80842      1.63131        -0.000415      0.002537     -0.003256
      4.73919      2.47958      2.91943        -0.002101      0.001081     -0.003396
      0.94991      4.61256      2.98294        -0.002637      0.002069     -0.001466
      0.84656      3.27897     11.47867        -0.004909      0.000723     -0.000991
     -2.51821      4.63758     11.52275         0.007525     -0.010050      0.022575
      0.90139      2.47767      1.34094        -0.001186      0.001235     -0.006744
      2.92036      3.03165      9.21281         0.002772      0.000674     -0.004816
     -0.16633      5.09012      8.02988         0.002179     -0.000785      0.003911
      0.41996      3.62220     12.55788         0.005412      0.002641      0.003650
      3.79403      2.54957      8.53109        -0.001737      0.003445      0.004373
     -0.35499      4.69580      9.15592        -0.000087      0.006361     -0.005567
     -2.73382      4.61002     12.71166        -0.006912      0.012972     -0.024515
      2.37779     -0.83071     15.18577        -0.000179      0.002923      0.000234
      2.54536      3.38097      5.63583         0.001395      0.000361      0.001680
      1.51061      2.59217     18.39613         0.001493      0.001560     -0.016459
     -1.40682      2.33284     15.46194         0.000733      0.001413     -0.003034
     -0.77992     -0.96841     18.81595        -0.000217      0.002519     -0.016575
     -0.48780      0.34668      5.25089         0.002819      0.001908      0.003070
      2.71858      0.08262      5.66804         0.011487     -0.054360     -0.015722
      2.34375     -0.58451     18.47101         0.006520      0.004848      0.003627
     -0.78253     -0.91517     15.55213        -0.015867      0.004389      0.005280
     -1.61151      2.21464     18.74130         0.005855      0.003995      0.025869
     -0.65835      3.69047      5.27690         0.022867     -0.035676      0.011263
      1.75774      2.42069     15.15179        -0.016659      0.009525      0.003601
      0.01779      0.81382      2.53152         0.000510      0.002448     -0.002734
      1.84162      6.28068      1.80911        -0.002725      0.002202      0.005841
     -0.60000      3.99636      1.49464         0.002001      0.003422      0.006849
      2.45989      3.10452      2.81674        -0.003157      0.001695     -0.002010
 -----------------------------------------------------------------------------------
    total drift:                               -0.009394     -0.085079      0.034721
```

The levels, in eV, are:

```
on the mesh  k = 0.3333 0.0000 0.0000  spin 2  highest filled 0.7892  lowest empty 1.1025
on the mesh  k = 0.0000 0.0000 0.0000  spin 2  highest filled 0.7853  lowest empty 1.0829
```

The gap is 1.0829 − 0.7892 = 0.2937 eV.

The table follows the longest of each kind of bond that the unstrained crystal has, which are the contacts within 1.2 times an atom's nearest distance and under 1 Å longer than the sum of the covalent radii, or else under 1.1 times that sum, counting only a cation's distances to anions. Together, the steps are:

| strain (%) | stress (GPa) | energy (meV/atom) | volume (Å³/atom) | space group | gap on the mesh (eV) | cell's moment (μB) | largest atom's moment (μB) | longest Er–O (Å) | longest Rb–O (Å) |
| --- | --- | --- | --- | --- | --- | --- | --- | --- | --- |
| 0.00 | -0.002 | 0.00 | 20.054 | P1 | 0.312 | 12.00 | 0.59 | 2.595 | 3.587 |
| 5.33 | 0.178 | 0.59 | 20.135 | P1 | 0.297 | 12.00 | 0.59 | 2.604 | 3.704 |
| 10.68 | 0.273 | 2.05 | 20.315 | P1 | 0.294 | 12.00 | 0.59 | 2.604 | 3.784 |

At step 2 the atoms were still moving when the relaxation stopped, with a force of 58 meV/Å, so that row is no relaxed state. In the relaxed steps the other five stresses stay within 0.002 GPa of the unstrained cell's. The first step's rise in stress over its strain is 3.4 GPa, where the elastic tensor, calculated separately, gives 3.6 for a very small one. The work of a step is the mean of stress times volume at its two ends, times its logarithmic strain, summed over the components. Up to step 1 that comes to 0.6 meV per atom, against a rise in energy of 0.6.

The stress was at its highest in the last relaxed step, and the next step did not settle, so that stress, 0.18 GPa at a strain of 5.3%, is only a lower bound on this path's strength.

### All the loads

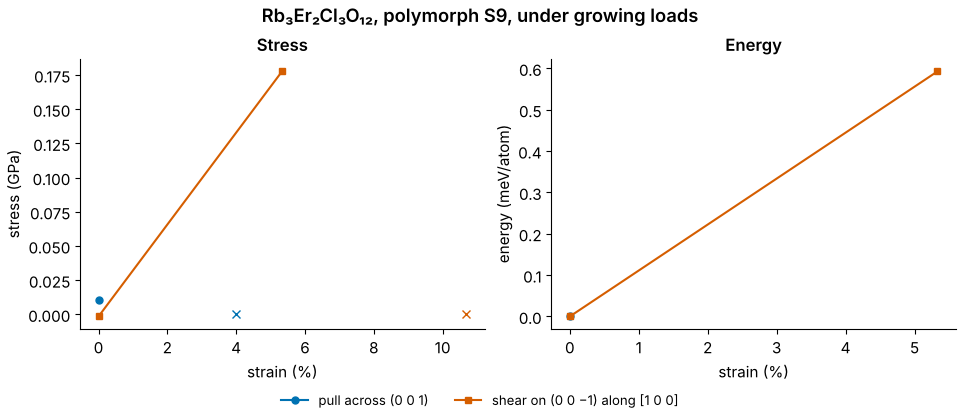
The stress (left) and the energy (right) of polymorph S9 along each load, with the other strains and the atoms relaxed at every step. A curve that ends without a peak gives only a lower bound on its strength. A cross at zero stress marks the strain of a further step, which isn't drawn since its atoms didn't settle.

In the pull across (0 0 1), the atoms were still moving when the last step stopped, with a force of 143 meV/Å. By then the volume had changed by +3.5% in that step, so the structure may have been changing into another. In the shear on (0 0 −1) along [1 0 0], the atoms were still moving when the last step stopped, with a force of 58 meV/Å. These strengths are for a perfect crystal at 0 K, with its symmetry kept, and along these loads alone. The weakest direction may be another, and vibrations and flaws would lower them all. Their ranges come from the steps' size alone, and leave out the k-mesh and the functional's error.
